# Fermi surface and conduction: RbYbAu3, polymorph S2

The bands are VASP's, in r²SCAN, with a Hubbard U where the polymorph has one.

The nominal charges in RbYbAu3 are Rb +1, Yb +2 and Au -1.

## Fermi surface and conduction of RbYbAu3 (S2)

The values are those of state S9, which stands for the polymorph.

The cell, in Å, is the one relaxed in r²SCAN+rVV10, with 10 atoms. Tensors are in its Cartesian frame.

```
    4.7261    -0.0007     0.0015
    2.3617     4.0942     0.0186
    0.5490     2.1187    15.6538
```

The density was found in r²SCAN without spin polarisation or U, in VASP, with plane waves to 500 eV on an 8×8×2 mesh. The density didn't settle in a first try, of 100 steps, which the time below includes. The last run stopped on the change in energy, with the density's residual still at 0.025. The levels were then calculated on a 16×16×6 mesh, at 772 distinct points, and BoltzTraP2's Fourier series carried them to a 125×125×33 one. All that took 10946 s on 16 CPUs (Intel Xeon). These are the levels of the 8 bands that come nearest to the Fermi level, in eV from VASP's value of it, at the 120 points where one is nearest.

| k | Band 85 | Band 86 | Band 87 | Band 88 | Band 89 | Band 90 | Band 91 | Band 92 |
| --- | --- | --- | --- | --- | --- | --- | --- | --- |
| (0.062, 0.25, 0.333) | −0.291 | −0.286 | −0.286 | −0.283 | −0.227 | 0.000 | 0.376 | 1.073 |
| (−0.25, 0.125, 0) | −0.294 | −0.288 | −0.286 | −0.285 | −0.233 | −0.001 | 0.140 | 0.358 |
| (0.375, 0.188, 0.167) | −0.298 | −0.288 | −0.287 | −0.284 | −0.216 | −0.001 | 0.107 | 0.254 |
| (0.312, 0.188, 0) | −0.291 | −0.287 | −0.285 | −0.284 | −0.164 | −0.057 | −0.003 | 0.642 |
| (0.25, 0, 0.167) | −0.291 | −0.291 | −0.286 | −0.285 | −0.264 | −0.003 | 0.224 | 0.948 |
| (0, −0.188, 0.167) | −0.290 | −0.288 | −0.286 | −0.286 | −0.058 | −0.003 | 0.775 | 1.233 |
| (0, 0.25, 0.333) | −0.291 | −0.291 | −0.286 | −0.285 | −0.263 | −0.003 | 0.219 | 0.955 |
| (0.375, 0.25, 0.167) | −0.294 | −0.288 | −0.286 | −0.284 | −0.233 | 0.004 | 0.153 | 0.345 |
| (0.375, 0.25, 0) | −0.294 | −0.288 | −0.286 | −0.284 | −0.233 | 0.005 | 0.162 | 0.333 |
| (0.188, 0.062, 0.333) | −0.290 | −0.288 | −0.286 | −0.286 | 0.005 | 0.187 | 1.044 | 1.197 |
| (0.188, 0.188, 0.333) | −0.290 | −0.288 | −0.286 | −0.286 | −0.063 | −0.005 | 0.776 | 1.229 |
| (−0.062, −0.375, 0.333) | −0.293 | −0.287 | −0.285 | −0.284 | −0.263 | −0.026 | −0.005 | 0.760 |
| (−0.188, 0.188, 0) | −0.298 | −0.288 | −0.287 | −0.285 | −0.216 | −0.006 | 0.105 | 0.256 |
| (−0.375, −0.312, 0.333) | −0.293 | −0.287 | −0.285 | −0.284 | −0.263 | −0.033 | 0.006 | 0.756 |
| (0.375, 0.062, 0.5) | −0.293 | −0.287 | −0.286 | −0.284 | −0.263 | −0.025 | −0.006 | 0.759 |
| (−0.25, 0.125, 0.167) | −0.294 | −0.288 | −0.286 | −0.285 | −0.233 | 0.007 | 0.171 | 0.318 |
| (−0.125, 0.188, 0.167) | −0.291 | −0.287 | −0.285 | −0.284 | −0.159 | −0.061 | −0.008 | 0.640 |
| (−0.312, −0.375, 0.333) | −0.293 | −0.287 | −0.285 | −0.284 | −0.263 | −0.023 | −0.008 | 0.756 |
| (−0.188, 0.125, 0.167) | −0.291 | −0.287 | −0.285 | −0.284 | −0.180 | −0.047 | 0.010 | 0.639 |
| (−0.125, 0.25, 0.167) | −0.294 | −0.288 | −0.286 | −0.284 | −0.233 | 0.010 | 0.204 | 0.282 |
| (0.125, 0.25, 0.333) | −0.291 | −0.287 | −0.286 | −0.284 | −0.167 | −0.010 | 0.473 | 0.978 |
| (0.062, −0.312, 0.333) | −0.293 | −0.287 | −0.285 | −0.284 | −0.263 | −0.024 | −0.010 | 0.760 |
| (0.312, −0.25, 0.333) | −0.300 | −0.297 | −0.291 | −0.285 | −0.281 | −0.279 | −0.243 | 0.010 |
| (−0.438, 0.25, 0.5) | −0.300 | −0.297 | −0.291 | −0.285 | −0.281 | −0.279 | −0.243 | 0.010 |
| (0.375, 0.125, 0) | −0.294 | −0.288 | −0.286 | −0.284 | −0.233 | 0.011 | 0.203 | 0.281 |
| (0, −0.125, 0.333) | −0.290 | −0.288 | −0.287 | −0.286 | 0.011 | 0.544 | 1.081 | 1.293 |
| (0, 0.312, 0.167) | −0.292 | −0.288 | −0.286 | −0.285 | −0.218 | −0.012 | 0.198 | 0.408 |
| (0.125, 0.375, 0.167) | −0.294 | −0.288 | −0.286 | −0.285 | −0.233 | 0.012 | 0.206 | 0.284 |
| (0.25, 0.375, 0.167) | −0.294 | −0.288 | −0.286 | −0.285 | −0.233 | 0.012 | 0.208 | 0.281 |
| (0.25, 0.25, 0.333) | −0.291 | −0.290 | −0.286 | −0.285 | −0.268 | 0.012 | 0.269 | 0.950 |
| (0.438, −0.25, 0.333) | −0.300 | −0.297 | −0.291 | −0.285 | −0.281 | −0.279 | −0.243 | 0.012 |
| (−0.125, −0.125, 0.333) | −0.290 | −0.288 | −0.287 | −0.286 | −0.012 | 0.546 | 1.108 | 1.289 |
| (−0.438, 0.312, 0.5) | −0.300 | −0.297 | −0.291 | −0.285 | −0.280 | −0.279 | −0.243 | 0.012 |
| (−0.312, 0.438, 0.333) | −0.300 | −0.297 | −0.291 | −0.285 | −0.281 | −0.279 | −0.243 | 0.013 |
| (0.25, −0.312, 0.333) | −0.300 | −0.297 | −0.291 | −0.285 | −0.281 | −0.279 | −0.243 | 0.013 |
| (0.438, −0.312, 0.333) | −0.300 | −0.297 | −0.291 | −0.285 | −0.281 | −0.279 | −0.243 | 0.013 |
| (0.188, 0.312, 0.167) | −0.291 | −0.287 | −0.285 | −0.284 | −0.138 | −0.078 | −0.014 | 0.641 |
| (−0.188, −0.188, 0.167) | −0.290 | −0.288 | −0.286 | −0.286 | −0.088 | −0.014 | 0.773 | 1.229 |
| (0.125, 0.375, 0.333) | −0.294 | −0.288 | −0.286 | −0.285 | −0.233 | −0.014 | 0.116 | 0.401 |
| (−0.312, 0.438, 0.167) | −0.300 | −0.297 | −0.291 | −0.285 | −0.281 | −0.279 | −0.243 | 0.015 |
| (−0.25, 0.438, 0.167) | −0.300 | −0.297 | −0.291 | −0.285 | −0.281 | −0.279 | −0.243 | 0.015 |
| (0.312, 0.125, 0) | −0.291 | −0.287 | −0.285 | −0.284 | −0.132 | −0.087 | −0.016 | 0.641 |
| (−0.125, 0.25, 0) | −0.294 | −0.288 | −0.286 | −0.285 | −0.233 | −0.016 | 0.114 | 0.400 |
| (0.375, 0.125, 0.167) | −0.294 | −0.288 | −0.286 | −0.284 | −0.233 | −0.016 | 0.112 | 0.402 |
| (0.125, 0.312, 0.167) | −0.291 | −0.287 | −0.285 | −0.284 | −0.129 | −0.087 | −0.016 | 0.641 |
| (−0.25, 0.438, 0.333) | −0.300 | −0.297 | −0.291 | −0.285 | −0.281 | −0.279 | −0.243 | 0.016 |
| (−0.312, 0.062, 0.5) | −0.293 | −0.287 | −0.285 | −0.284 | −0.263 | −0.039 | 0.016 | 0.759 |
| (0, 0.188, 0.333) | −0.290 | −0.289 | −0.286 | −0.286 | −0.095 | −0.017 | 0.770 | 1.232 |
| (0.25, 0.375, 0) | −0.294 | −0.288 | −0.286 | −0.285 | −0.233 | −0.018 | 0.111 | 0.406 |
| (0.25, −0.312, 0.167) | −0.300 | −0.297 | −0.291 | −0.285 | −0.281 | −0.279 | −0.243 | 0.018 |
| (−0.25, −0.25, 0.167) | −0.291 | −0.289 | −0.286 | −0.285 | −0.270 | 0.018 | 0.309 | 0.942 |
| (0.312, −0.062, 0.333) | −0.293 | −0.287 | −0.285 | −0.284 | −0.263 | −0.040 | 0.018 | 0.759 |
| (−0.312, 0.25, 0.5) | −0.300 | −0.297 | −0.291 | −0.285 | −0.281 | −0.279 | −0.243 | 0.019 |
| (0.312, 0.312, 0.167) | −0.292 | −0.288 | −0.286 | −0.285 | −0.218 | −0.020 | 0.201 | 0.418 |
| (0.312, −0.25, 0.167) | −0.300 | −0.297 | −0.291 | −0.285 | −0.281 | −0.279 | −0.243 | 0.020 |
| (−0.062, 0.188, 0.333) | −0.291 | −0.286 | −0.286 | −0.283 | −0.227 | 0.020 | 0.378 | 1.073 |
| (0.25, 0.375, 0.333) | −0.294 | −0.288 | −0.286 | −0.285 | −0.233 | −0.020 | 0.107 | 0.411 |
| (0.062, 0, 0.5) | −0.290 | −0.287 | −0.287 | −0.286 | −0.020 | 0.889 | 1.086 | 1.330 |
| (0.188, 0, 0.167) | −0.290 | −0.289 | −0.286 | −0.286 | −0.149 | −0.021 | 0.767 | 1.232 |
| (−0.188, −0.062, 0.333) | −0.290 | −0.288 | −0.286 | −0.286 | 0.021 | 0.187 | 1.046 | 1.197 |
| (0.188, 0.188, 0) | −0.297 | −0.290 | −0.286 | −0.286 | −0.256 | −0.022 | 0.765 | 1.229 |
| (0.188, 0.188, 0.167) | −0.295 | −0.290 | −0.286 | −0.286 | −0.245 | −0.022 | 0.766 | 1.229 |
| (0.312, 0, 0) | −0.292 | −0.287 | −0.286 | −0.285 | −0.218 | −0.023 | 0.202 | 0.408 |
| (−0.188, 0, 0.167) | −0.292 | −0.290 | −0.286 | −0.286 | −0.214 | −0.023 | 0.765 | 1.233 |
| (0, −0.25, 0.167) | −0.291 | −0.289 | −0.286 | −0.285 | −0.273 | 0.023 | 0.365 | 0.931 |
| (0.062, 0.062, 0.5) | −0.290 | −0.287 | −0.287 | −0.286 | −0.023 | 0.894 | 1.088 | 1.328 |
| (0.062, 0.125, 0.5) | −0.290 | −0.288 | −0.287 | −0.286 | 0.023 | 0.711 | 0.994 | 1.287 |
| (0.188, 0, 0) | −0.302 | −0.290 | −0.286 | −0.286 | −0.265 | −0.024 | 0.762 | 1.233 |
| (0, 0.188, 0) | −0.294 | −0.290 | −0.286 | −0.286 | −0.243 | −0.024 | 0.764 | 1.233 |
| (0, 0.188, 0.167) | −0.298 | −0.290 | −0.286 | −0.286 | −0.257 | −0.024 | 0.762 | 1.233 |
| (0.188, −0.062, 0.167) | −0.291 | −0.286 | −0.286 | −0.283 | −0.227 | 0.024 | 0.379 | 1.073 |
| (−0.25, 0, 0.333) | −0.291 | −0.289 | −0.286 | −0.285 | −0.273 | 0.024 | 0.352 | 0.933 |
| (0.125, 0.375, 0) | −0.294 | −0.288 | −0.286 | −0.285 | −0.233 | −0.025 | 0.103 | 0.418 |
| (−0.375, −0.125, 0.167) | −0.294 | −0.288 | −0.286 | −0.284 | −0.233 | −0.025 | 0.103 | 0.415 |
| (−0.25, 0.312, 0.5) | −0.300 | −0.297 | −0.291 | −0.285 | −0.281 | −0.279 | −0.243 | 0.025 |
| (0.188, 0.25, 0.333) | −0.291 | −0.286 | −0.286 | −0.283 | −0.226 | 0.026 | 0.382 | 1.069 |
| (−0.438, 0.25, 0.333) | −0.300 | −0.297 | −0.291 | −0.285 | −0.280 | −0.279 | −0.243 | 0.026 |
| (−0.438, 0.312, 0.333) | −0.300 | −0.297 | −0.291 | −0.285 | −0.280 | −0.279 | −0.243 | 0.026 |
| (−0.312, 0.438, 0.5) | −0.300 | −0.297 | −0.291 | −0.285 | −0.281 | −0.279 | −0.243 | 0.026 |
| (−0.25, 0.438, 0) | −0.300 | −0.297 | −0.291 | −0.285 | −0.281 | −0.279 | −0.243 | 0.027 |
| (−0.125, 0.25, 0.333) | −0.294 | −0.288 | −0.286 | −0.285 | −0.233 | −0.027 | 0.101 | 0.418 |
| (0, 0.062, 0.5) | −0.290 | −0.287 | −0.287 | −0.286 | −0.027 | 0.898 | 1.086 | 1.331 |
| (−0.25, −0.188, 0.167) | −0.291 | −0.286 | −0.286 | −0.282 | −0.226 | 0.028 | 0.382 | 1.070 |
| (0.188, 0.375, 0.333) | −0.298 | −0.288 | −0.287 | −0.285 | −0.216 | −0.028 | 0.107 | 0.264 |
| (−0.312, 0.438, 0) | −0.300 | −0.297 | −0.291 | −0.285 | −0.281 | −0.279 | −0.244 | 0.029 |
| (0.062, 0.312, 0.167) | −0.291 | −0.290 | −0.286 | −0.285 | −0.146 | −0.062 | 0.029 | 0.551 |
| (0.438, −0.312, 0.167) | −0.300 | −0.297 | −0.291 | −0.285 | −0.281 | −0.279 | −0.244 | 0.029 |
| (−0.188, −0.188, 0.333) | −0.290 | −0.287 | −0.286 | −0.286 | −0.029 | 0.163 | 0.799 | 1.229 |
| (0.188, 0.188, 0.5) | −0.290 | −0.287 | −0.286 | −0.286 | −0.029 | 0.183 | 0.805 | 1.210 |
| (0.312, 0.062, 0) | −0.291 | −0.290 | −0.286 | −0.285 | −0.145 | −0.067 | 0.030 | 0.547 |
| (0.188, 0, 0.5) | −0.290 | −0.287 | −0.286 | −0.286 | −0.030 | 0.207 | 0.808 | 1.173 |
| (−0.25, 0.438, 0.5) | −0.300 | −0.297 | −0.291 | −0.285 | −0.281 | −0.279 | −0.243 | 0.030 |
| (0.438, −0.25, 0.167) | −0.300 | −0.297 | −0.291 | −0.285 | −0.281 | −0.279 | −0.243 | 0.031 |
| (0, −0.188, 0.333) | −0.290 | −0.287 | −0.286 | −0.286 | −0.031 | 0.187 | 0.804 | 1.205 |
| (0, 0.188, 0.5) | −0.290 | −0.287 | −0.286 | −0.286 | −0.031 | 0.158 | 0.796 | 1.232 |
| (0.188, 0, 0.333) | −0.290 | −0.287 | −0.286 | −0.286 | −0.032 | 0.111 | 0.787 | 1.232 |
| (0.25, 0, 0.333) | −0.291 | −0.287 | −0.286 | −0.285 | −0.277 | 0.032 | 0.463 | 0.907 |
| (−0.062, −0.125, 0.333) | −0.290 | −0.288 | −0.287 | −0.286 | −0.032 | 0.711 | 1.059 | 1.287 |
| (0, 0.25, 0.5) | −0.291 | −0.288 | −0.286 | −0.285 | −0.277 | 0.032 | 0.461 | 0.914 |
| (0.375, 0.312, 0.5) | −0.293 | −0.287 | −0.285 | −0.284 | −0.263 | −0.044 | 0.032 | 0.756 |
| (−0.188, −0.312, 0.167) | −0.293 | −0.287 | −0.285 | −0.283 | −0.263 | −0.033 | 0.347 | 0.638 |
| (0.312, 0.125, 0.333) | −0.293 | −0.287 | −0.285 | −0.283 | −0.264 | −0.033 | 0.355 | 0.637 |
| (0.312, 0.188, 0.333) | −0.293 | −0.287 | −0.285 | −0.283 | −0.260 | −0.033 | 0.308 | 0.640 |
| (−0.188, −0.312, 0.333) | −0.294 | −0.287 | −0.285 | −0.283 | −0.270 | −0.033 | 0.504 | 0.632 |
| (−0.125, −0.312, 0.333) | −0.294 | −0.287 | −0.285 | −0.283 | −0.270 | −0.033 | 0.507 | 0.631 |
| (−0.312, −0.188, 0.333) | −0.293 | −0.287 | −0.285 | −0.283 | −0.268 | −0.033 | 0.444 | 0.635 |
| (−0.312, −0.125, 0.333) | −0.293 | −0.287 | −0.285 | −0.283 | −0.266 | −0.033 | 0.405 | 0.637 |
| (−0.062, 0.062, 0.5) | −0.290 | −0.288 | −0.287 | −0.286 | 0.033 | 0.709 | 0.982 | 1.289 |
| (0.312, 0.125, 0.5) | −0.294 | −0.287 | −0.285 | −0.283 | −0.270 | −0.033 | 0.502 | 0.631 |
| (0.312, 0.188, 0.5) | −0.294 | −0.287 | −0.285 | −0.283 | −0.270 | −0.033 | 0.490 | 0.633 |
| (0.125, 0.312, 0.5) | −0.293 | −0.287 | −0.285 | −0.283 | −0.267 | −0.033 | 0.407 | 0.637 |
| (0.188, 0.312, 0.5) | −0.293 | −0.287 | −0.285 | −0.283 | −0.267 | −0.033 | 0.417 | 0.637 |
| (−0.125, −0.312, 0.167) | −0.293 | −0.287 | −0.285 | −0.283 | −0.264 | −0.034 | 0.360 | 0.637 |
| (0.125, −0.188, 0.167) | −0.293 | −0.287 | −0.285 | −0.283 | −0.261 | −0.034 | 0.317 | 0.636 |
| (−0.312, −0.188, 0.167) | −0.292 | −0.287 | −0.285 | −0.283 | −0.250 | −0.034 | 0.221 | 0.640 |
| (0.188, −0.125, 0.167) | −0.293 | −0.287 | −0.285 | −0.283 | −0.258 | −0.034 | 0.281 | 0.636 |
| (−0.312, −0.125, 0.167) | −0.292 | −0.287 | −0.285 | −0.284 | −0.242 | −0.034 | 0.168 | 0.640 |
| (0.125, 0.312, 0.333) | −0.292 | −0.287 | −0.285 | −0.284 | −0.241 | −0.034 | 0.169 | 0.641 |
| (0.188, 0.312, 0.333) | −0.292 | −0.287 | −0.285 | −0.283 | −0.244 | −0.034 | 0.183 | 0.641 |
| (0.125, −0.188, 0.333) | −0.294 | −0.287 | −0.285 | −0.283 | −0.270 | −0.034 | 0.494 | 0.629 |

For the density VASP printed:

```
       N       E                     dE             d eps       ncg     rms          rms(c)
DAV:   1     0.392244553682E+04    0.39224E+04   -0.80719E+04 26576   0.634E+03
DAV:   2     0.966571618652E+03   -0.29559E+04   -0.27417E+04 21434   0.221E+03
DAV:   3    -0.146775965028E+03   -0.11133E+04   -0.10650E+04 23060   0.785E+02
DAV:   4    -0.435366109195E+03   -0.28859E+03   -0.27056E+03 27008   0.369E+02
DAV:   5    -0.484777824391E+03   -0.49412E+02   -0.46733E+02 28288   0.153E+02
DAV:   6    -0.494665175683E+03   -0.98874E+01   -0.96745E+01 28312   0.740E+01    0.330E+02
DAV:   7    -0.412250803278E+03    0.82414E+02   -0.61505E+01 26720   0.746E+01    0.120E+02
DAV:   8    -0.410526837326E+03    0.17240E+01   -0.11737E+01 28096   0.471E+01    0.507E+01
DAV:   9    -0.409626591986E+03    0.90025E+00   -0.61333E+00 28096   0.212E+01    0.356E+01
DAV:  10    -0.408728840017E+03    0.89775E+00   -0.46235E+00 28328   0.164E+01    0.299E+01
DAV:  11    -0.409126888688E+03   -0.39805E+00   -0.32919E+00 26216   0.153E+01    0.291E+01
DAV:  12    -0.409324682889E+03   -0.19779E+00   -0.77576E-01 29104   0.758E+00    0.257E+01
DAV:  13    -0.408867597796E+03    0.45709E+00   -0.16671E+00 27928   0.993E+00    0.165E+01
DAV:  14    -0.408872299803E+03   -0.47020E-02   -0.38516E-01 27552   0.539E+00    0.119E+01
DAV:  15    -0.408871067133E+03    0.12327E-02   -0.34195E-01 28256   0.645E+00    0.699E+00
DAV:  16    -0.408848090963E+03    0.22976E-01   -0.71697E-02 28528   0.243E+00    0.418E+00
DAV:  17    -0.408827095059E+03    0.20996E-01   -0.56792E-02 26176   0.208E+00    0.279E+00
DAV:  18    -0.408827929758E+03   -0.83470E-03   -0.67322E-03 27032   0.777E-01    0.261E+00
DAV:  19    -0.408828541196E+03   -0.61144E-03   -0.17390E-03 27672   0.344E-01    0.249E+00
DAV:  20    -0.408821644298E+03    0.68969E-02   -0.10366E-02 26536   0.948E-01    0.153E+00
DAV:  21    -0.408822291126E+03   -0.64683E-03   -0.84441E-03 29003   0.734E-01    0.221E+00
DAV:  22    -0.408822512257E+03   -0.22113E-03   -0.12474E-03 25784   0.341E-01    0.219E+00
DAV:  23    -0.408822128279E+03    0.38398E-03   -0.46815E-04 15843   0.246E-01    0.191E+00
DAV:  24    -0.408821511026E+03    0.61725E-03   -0.24259E-03 21992   0.416E-01    0.717E-01
DAV:  25    -0.408821565858E+03   -0.54832E-04   -0.95205E-04 24272   0.266E-01    0.544E-01
DAV:  26    -0.408821543610E+03    0.22248E-04   -0.11172E-04 12624   0.126E-01    0.487E-01
DAV:  27    -0.408821519790E+03    0.23820E-04   -0.81718E-05 11664   0.757E-02    0.469E-01
DAV:  28    -0.408821517275E+03    0.25145E-05   -0.10731E-04 11440   0.876E-02    0.432E-01
DAV:  29    -0.408821534174E+03   -0.16898E-04   -0.19345E-04 12520   0.118E-01    0.302E-01
DAV:  30    -0.408821526658E+03    0.75161E-05   -0.50448E-05 10952   0.905E-02    0.188E-01
DAV:  31    -0.408821524266E+03    0.23913E-05   -0.36301E-05  9920   0.667E-02    0.249E-01
DAV:  32    -0.408821523881E+03    0.38555E-06   -0.25616E-05  8944   0.605E-02
   1 F= -.40882152E+03 E0= -.40880905E+03  d E =-.249413E-01
```

### The Fermi surface

Counting the electrons on the fine mesh at 300 K puts the Fermi level −32 meV from VASP's. The sheets are:

| Band | Share of the zone filled | States per eV and cell | Speed (10⁶ m/s) | Width (eV) |
| --- | --- | --- | --- | --- |
| 89 | 0.963 | 0.592 | 0.52 | 0.45 |
| 90 | 0.746 | 2.77 | 0.35 | 1.62 |
| 91 | 0.243 | 1.25 | 0.52 | 1.60 |
| 92 | 0.048 | 0.595 | 0.40 | 1.86 |

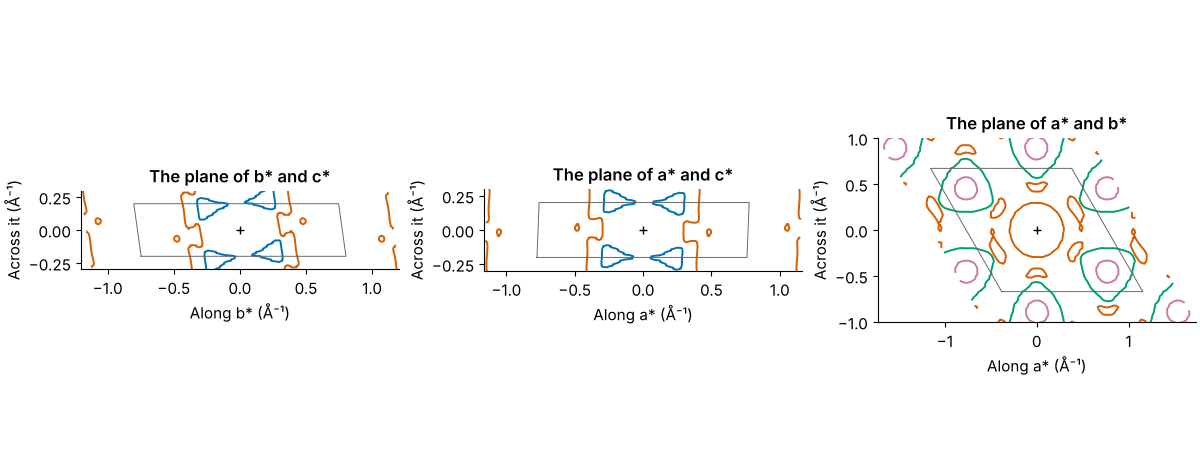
The Fermi surface of RbYbAu3 (S2), cut by three planes through Γ, which the cross marks. The grey outline is one cell of the reciprocal lattice, whose a*, b* and c* lie along the Cartesian directions (0.87, −0.50, 0.04), (0.00, 0.99, −0.13) and (0.00, 0.00, 1.00). Colours tell the bands apart.

### Conduction

With one time τ between collisions, σ/τ = e² ∑ vv (−∂f/∂E) over a unit volume. At 300 K, in 10¹⁹ S/(m s), it is:

```
   19.862     0.009     0.016
    0.009    19.971     0.010
    0.016     0.010     9.491
```

Each principal value gives a plasma energy ħ√(σ/τε₀). With one free path λ instead, σ/λ is the same sum with each term over its speed. In 10¹⁴ S/m² it is:

```
    4.127     0.002     0.007
    0.002     4.151    -0.003
    0.007    -0.003     2.244
```

4 bands cross the Fermi level, with 0.52 states per eV and atom and a root mean square speed of 0.42×10⁶ m/s. The unscreened plasma energies along the principal axes are 2.2, 3.1 and 3.1 eV. The product of the resistivity and the free path is 29×10⁻¹⁶ Ω m², the inverse of the mean σ/λ, which is for grains side by side.

| T (K) | Fermi level (meV) | States per eV and atom | σ/τ (S/(m s)) | σ/τ on the coarser mesh | S (μV/K) | S on the coarser mesh |
| --- | --- | --- | --- | --- | --- | --- |
| 300 | −32 | 0.523 | 1.64×10²⁰ | 9.72×10¹⁹ | −7.4 | −4.8 |
| 600 | −7 | 0.654 | 1.71×10²⁰ | 9.89×10¹⁹ | −28.0 | −20.4 |
| 900 | +42 | 0.827 | 1.86×10²⁰ | 1.05×10²⁰ | −37.9 | −32.0 |

### Limits

Two bands touch within 0.1 eV of the Fermi level. The Fourier series rounds that crossing, which tends to make the density of states too high and the speeds too low. Spin–orbit coupling, which is strong on Au, may split bands and reshape the sheets. A mesh twice as coarse, on the same density, changes the mean σ/τ by 41%, and a Fourier series smooths the places where bands cross. Spin–orbit coupling is left out. The time between collisions wasn't calculated, since that needs the coupling to phonons, so no resistivity is predicted. One time for all carriers often gives a metal's Seebeck coefficient the wrong sign.


The density's run stopped on the change in energy, with its residual still at 0.025, so its levels may not have settled fully,
  which no error bar covers.